# Growing a film: the amorphous limit and substrates: Mn3VSb3O13, polymorph F3

The nominal charges in Mn3VSb3O13 are Mn +2, V +5, Sb +5 and O -2.

Five copies of S1, of 100 atoms each, were melted in the learned potential at 3200 K, which is superheated and no melting point, and held there for 8 ps. Each liquid was relaxed as it stood, and also cooled from 2400 to 640 K at 55 K/ps and then relaxed.

To melt it, the crystal was expanded and heated in steps. The slowest element's mean square displacement in each step, as the median of the five, and then in each held liquid over its second half:
```
1200 K  0.52 Å²
1600 K  0.38 Å²
2000 K  1.02 Å²
2500 K  2.62 Å²
3200 K  10.04 Å²
in the liquids: 12.4 16.7 11.0 9.5 14.6 Å²
```

Energies in meV/atom at 0 K. Strongest Bragg peak (S1 has 0.78; above 0.5 not counted as a glass). Share of the nominal anions bonded to another one.
```
melt  quench   E - E(S1)  V/V(S1)  Bragg peak  paired anions
   1  at once     +234.0     1.16        0.14           0.03
   2  at once     +253.5     1.12        0.15           0.09
   3  at once     +209.3     1.13        0.17           0.00
   4  at once     +255.6     1.13        0.17           0.09
   5  at once     +187.6     1.11        0.12           0.03
   1  cooled      +169.8     1.18        0.26           0.03
   2  cooled      +123.7     1.14        0.25           0.00
   3  cooled      +185.4     1.15        0.15           0.06
   4  cooled      +129.7     1.15        0.20           0.00
   5  cooled      +136.7     1.10        0.25           0.00
at once: 5 glasses, lowest +187.6, mean +228.0, standard deviation 29.3
cooled: 5 glasses, lowest +123.7, mean +149.1, standard deviation 27.0
```

The samples are small and were cooled in picoseconds, so a real amorphous film would lie lower, and the limit is an upper bound. The standard deviation is between melts, and leaves out the error of the potential. Only lattices were compared, with nothing calculated of the interface or of reactions at it. Matches in large cells often arise by chance.

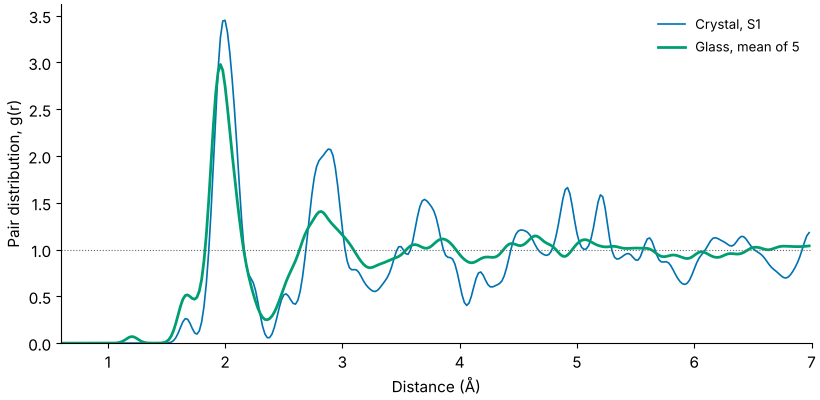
The pair distribution of all atoms in S1 and in the cooled glasses, broadened by 0.05 Å.

Each close polymorph's matches follow. Planes are indexed in the conventional cell on the first line, and a positive strain stretches the film.

```
F3: P1, a b c 4.913 5.240 9.427, angles 79.8 78.3 87.5, from DFT, at this ordering's positions with shared sites taken as one
substrate  face        film plane  cells, film:substrate  area (Å²)  film's strains (%)
MgO        (1 1 0)     (1 0 1)                       1:4       49.6  +1.43 -2.78
KTaO3      (1 1 0)     (0 1 0)                       2:4       89.7  +0.98 -2.05
Ge         (1 1 0)     (0 1 0)                       2:4       90.4  +1.39 -1.65
GaAs       (1 1 0)     (0 1 0)                       2:4       90.3  +1.30 -1.73
MgAl2O4    (1 1 0)     (0 1 0)                       2:2       92.0  +2.25 -0.81
Cu         (1 1 1)     (0 1 1)                      2:18       98.8  +2.77 -0.12
substrates that match: 6 of 29
```

```
S10: P1, a b c 4.646 5.164 10.297, angles 76.0 87.8 89.9, from DFT
substrate  face        film plane  cells, film:substrate  area (Å²)  film's strains (%)
Al2O3      (0 1 -1 2)  (0 0 1)                       1:1       24.3  +2.23 -0.91
Au         (1 1 1)     (1 0 0)                       1:7       51.0  +1.67 -2.74
Cu         (1 1 1)     (1 0 1)                      2:20      109.8  +0.52 -2.56
MgO        (1 1 0)     (1 0 1)                       2:9      111.5  +0.41 -0.90
GaP        (1 1 1)     (1 0 -1)                      2:9      115.3  +1.77 -1.93
Si         (1 1 1)     (1 0 -1)                      2:9      115.1  +1.68 -2.01
substrates that match: 7 of 29, the first 6 shown
```

```
S65: P1, a b c 4.651 10.291 10.318, angles 104.1 91.1 91.7, from DFT
substrate  face        film plane  cells, film:substrate  area (Å²)  film's strains (%)
Al2O3      (0 1 -1 2)  (0 1 0)                       1:2       48.6  +2.43 -1.08
CdTe       (1 1 1)     (0 1 1)                       1:4       73.7  -0.71 -1.80
substrates that match: 2 of 29
```

```
F1: P1, a b c 5.223 9.654 9.949, angles 109.5 92.9 96.6, from DFT, at this ordering's positions with shared sites taken as one
substrate  face        film plane  cells, film:substrate  area (Å²)  film's strains (%)
KTaO3      (1 1 0)     (1 0 0)                       1:4       89.7  +1.15 -2.03
Ge         (1 1 0)     (1 0 0)                       1:4       90.4  +1.56 -1.63
GaAs       (1 1 0)     (1 0 0)                       1:4       90.3  +1.48 -1.71
MgO        (1 1 1)     (0 0 1)                      2:13       98.7  +0.71 -2.21
MgAl2O4    (1 1 0)     (1 0 0)                       1:2       92.0  +2.43 -0.79
Au         (1 1 1)     (0 1 -1)                     2:16      116.6  +1.69 -1.91
substrates that match: 7 of 29, the first 6 shown
```

```
F2: P1, a b c 5.246 9.775 9.898, angles 108.4 93.8 98.6, from DFT, at this ordering's positions with shared sites taken as one
substrate  face        film plane  cells, film:substrate  area (Å²)  film's strains (%)
MgO        (1 1 0)     (0 0 1)                       1:4       49.6  +0.76 -2.97
KTaO3      (1 1 0)     (1 0 0)                       1:4       89.7  +0.02 -2.32
MgAl2O4    (1 1 0)     (1 0 0)                       1:2       92.0  +1.28 -1.09
Ge         (1 1 0)     (1 0 0)                       1:4       90.4  +0.43 -1.92
GaAs       (1 1 0)     (1 0 0)                       1:4       90.3  +0.34 -2.00
Au         (1 1 1)     (0 1 -1)                     2:16      116.6  -0.17 -1.56
substrates that match: 6 of 29
```

```
S111: P1, a b c 5.240 9.608 10.359, angles 104.5 101.9 93.7, from DFT
substrate  face        film plane  cells, film:substrate  area (Å²)  film's strains (%)
MgO        (1 1 1)     (0 1 0)                      2:14      106.3  +2.35 -2.27
BaF2       (1 1 0)     (0 1 0)                       2:4      107.5  +2.98 -1.71
substrates that match: 2 of 29
```

```
S119: P1, a b c 6.350 6.597 6.866, angles 106.7 109.8 103.5, from DFT
substrate  face        film plane  cells, film:substrate  area (Å²)  film's strains (%)
Cu         (1 1 1)     (0 1 0)                      2:15       82.4  +2.18 -1.78
SiC        (0 0 0 1)   (1 0 0)                      2:11       90.0  +2.79 +0.91
MgO        (1 1 1)     (1 0 0)                      2:11       83.5  -1.01 -2.82
ZnO        (0 0 0 1)   (0 1 -1)                     2:10       90.4  +1.98 -1.13
Al2O3      (0 1 -1 2)  (1 -1 0)                      2:4       97.2  +2.00 +0.14
CdTe       (1 1 0)     (1 0 -1)                      2:3       90.3  +2.24 -1.45
substrates that match: 6 of 29
```

```
S94: P1, a b c 5.240 9.805 9.844, angles 107.9 98.1 93.8, from the potential
substrate  face        film plane  cells, film:substrate  area (Å²)  film's strains (%)
KTaO3      (1 1 0)     (1 0 0)                       1:4       89.5  +0.18 -2.78
MgAl2O4    (1 1 0)     (1 0 0)                       1:2       91.8  +1.48 -1.51
MgO        (1 1 1)     (0 1 0)                      2:13       98.6  -1.17 -2.34
GaAs       (1 1 0)     (1 0 0)                       1:4       90.2  +0.60 -2.37
Ge         (1 1 0)     (1 0 0)                       1:4       90.2  +0.56 -2.40
SiC        (0 0 0 1)   (0 1 0)                      2:13      106.2  +2.58 +1.36
substrates that match: 7 of 29, the first 6 shown
```

Those substrates' conventional cells, in Å, as relaxed in r²SCAN+rVV10:
```
MgO      Fm-3m     4.187 4.187 4.187
KTaO3    Pm-3m     3.982 3.982 3.982
Ge       Fd-3m     5.654 5.654 5.654
GaAs     F-43m     5.649 5.649 5.649
MgAl2O4  Fd-3m     8.064 8.064 8.064
Cu       Fm-3m     3.561 3.561 3.561
Al2O3    R-3c      4.750 4.750 12.962
Au       Fm-3m     4.103 4.103 4.103
GaP      F-43m     5.439 5.439 5.439
Si       Fd-3m     5.434 5.434 5.434
CdTe     F-43m     6.523 6.523 6.523
BaF2     Fm-3m     6.166 6.166 6.166
SiC      P6_3mc    3.074 3.074 10.063
ZnO      P6_3mc    3.231 3.231 5.201
```

Those substrates' conventional cells, in Å, as relaxed in the learned potential:
```
KTaO3    Pm-3m     3.977 3.977 3.977
MgAl2O4  Fd-3m     8.058 8.058 8.058
MgO      Fm-3m     4.185 4.185 4.185
GaAs     F-43m     5.648 5.648 5.648
Ge       Fd-3m     5.646 5.646 5.646
SiC      P6_3mc    3.071 3.071 10.055
```
